# Local structure and the atoms' vibrations: Mn5Co3F26, polymorph F2

The nominal charges in Mn5Co3F26 are Mn +4, Co +2 and F -1.

The phonons here are calculated in the learned interatomic potential that was used for the structure search.

Total scattering and X-ray absorption fine structure see distances between atoms, blurred by vibration. Neighbours tend to move together, so the blur is less than their separate motions would give. For two atoms joined by the unit vector d, the mean square relative displacement is σ² = d·U₁·d + d·U₂·d − 2⟨(d·u₁)(d·u₂)⟩, where U is an atom's own mean square displacement and the last term is summed over all the phonons with their phases.

Polymorph F2's values are those of ordering F2-14 (P1, 34 atoms) alone. It stands for 100% of the weight at 300 K, which is its own and that of any other orderings that weren't calculated and are assigned to it. It is periodic, so disorder among the sites isn't included.

## Polymorph F2

The phonons are the learned potential's, from a supercell of 2992 atoms and a mesh of 12×12×4 wave vectors. Distances are those of its static structure, with no thermal expansion.

### Near contacts

Each row is a set of contacts that symmetry makes equal, in the first shell of its two elements. Two elements are listed if their shortest distance is within 1.25 times the larger of their nearest-neighbour distances. A shell ends at the widest gap in their distances that begins within 1.35 times the shortest. σ² is in Å². The last column is the share of the two atoms' separate motion at 300 K that their moving together removes.

| Pair | Length (Å) | In the primitive cell | σ² at 20 K | σ² at 100 K | σ² at 200 K | σ² at 300 K | σ² at 450 K | σ² at 600 K | Correlation |
| --- | --- | --- | --- | --- | --- | --- | --- | --- | --- |
| Mn–F | 1.700 | 1 | 0.0016 | 0.0016 | 0.0016 | 0.0017 | 0.0019 | 0.0022 | 90% |
| Mn–F | 1.706 | 1 | 0.0016 | 0.0016 | 0.0016 | 0.0017 | 0.0020 | 0.0023 | 89% |
| Mn–F | 1.707 | 1 | 0.0016 | 0.0016 | 0.0016 | 0.0017 | 0.0020 | 0.0023 | 89% |
| Mn–F | 1.795 | 1 | 0.0020 | 0.0020 | 0.0021 | 0.0023 | 0.0028 | 0.0034 | 83% |
| Mn–F | 1.797 | 1 | 0.0020 | 0.0020 | 0.0021 | 0.0023 | 0.0028 | 0.0034 | 81% |
| Mn–F | 1.798 | 1 | 0.0020 | 0.0020 | 0.0021 | 0.0023 | 0.0028 | 0.0034 | 82% |
| Mn–F | 1.800 | 1 | 0.0020 | 0.0020 | 0.0021 | 0.0023 | 0.0028 | 0.0034 | 81% |
| Mn–F | 1.801 | 1 | 0.0020 | 0.0020 | 0.0021 | 0.0023 | 0.0028 | 0.0034 | 81% |
| Mn–F | 1.801 | 1 | 0.0020 | 0.0020 | 0.0021 | 0.0023 | 0.0028 | 0.0034 | 81% |
| Mn–F | 1.801 | 1 | 0.0020 | 0.0020 | 0.0021 | 0.0023 | 0.0028 | 0.0034 | 81% |
| Mn–F | 1.803 | 1 | 0.0020 | 0.0021 | 0.0021 | 0.0024 | 0.0029 | 0.0035 | 80% |
| Mn–F | 1.804 | 1 | 0.0021 | 0.0021 | 0.0021 | 0.0024 | 0.0029 | 0.0035 | 81% |
| Mn–F | 1.807 | 1 | 0.0021 | 0.0021 | 0.0022 | 0.0024 | 0.0030 | 0.0036 | 82% |
| Mn–F | 1.813 | 1 | 0.0021 | 0.0022 | 0.0023 | 0.0026 | 0.0032 | 0.0039 | 82% |
| Mn–F | 1.813 | 1 | 0.0021 | 0.0022 | 0.0023 | 0.0026 | 0.0032 | 0.0039 | 83% |
| Mn–F | 1.820 | 1 | 0.0021 | 0.0021 | 0.0023 | 0.0025 | 0.0031 | 0.0038 | 80% |
| Mn–F | 1.822 | 1 | 0.0022 | 0.0022 | 0.0024 | 0.0027 | 0.0033 | 0.0041 | 82% |
| Mn–F | 1.823 | 1 | 0.0021 | 0.0022 | 0.0023 | 0.0026 | 0.0032 | 0.0039 | 80% |
| Mn–F | 1.825 | 1 | 0.0022 | 0.0022 | 0.0023 | 0.0026 | 0.0032 | 0.0039 | 80% |
| Mn–F | 1.827 | 1 | 0.0022 | 0.0022 | 0.0024 | 0.0027 | 0.0034 | 0.0041 | 82% |
| Mn–F | 1.829 | 1 | 0.0022 | 0.0022 | 0.0023 | 0.0026 | 0.0032 | 0.0040 | 80% |
| Mn–F | 1.831 | 1 | 0.0022 | 0.0023 | 0.0024 | 0.0027 | 0.0034 | 0.0042 | 80% |
| Mn–F | 1.850 | 1 | 0.0022 | 0.0022 | 0.0023 | 0.0026 | 0.0032 | 0.0040 | 83% |
| Mn–F | 1.852 | 1 | 0.0023 | 0.0023 | 0.0024 | 0.0027 | 0.0034 | 0.0042 | 80% |
| Mn–F | 1.860 | 1 | 0.0022 | 0.0022 | 0.0024 | 0.0027 | 0.0034 | 0.0042 | 83% |
| Mn–F | 1.951 | 1 | 0.0027 | 0.0028 | 0.0032 | 0.0038 | 0.0050 | 0.0063 | 76% |
| Mn–F | 1.982 | 1 | 0.0031 | 0.0034 | 0.0042 | 0.0054 | 0.0073 | 0.0094 | 69% |
| Mn–F | 1.986 | 1 | 0.0031 | 0.0034 | 0.0042 | 0.0054 | 0.0073 | 0.0094 | 66% |
| Mn–F | 1.990 | 1 | 0.0031 | 0.0034 | 0.0043 | 0.0055 | 0.0075 | 0.0096 | 67% |
| Mn–F | 1.992 | 1 | 0.0032 | 0.0035 | 0.0044 | 0.0056 | 0.0077 | 0.0100 | 66% |
| Co–F | 1.700 | 1 | 0.0016 | 0.0016 | 0.0016 | 0.0017 | 0.0019 | 0.0023 | 90% |
| Co–F | 1.938 | 1 | 0.0027 | 0.0027 | 0.0031 | 0.0038 | 0.0050 | 0.0063 | 76% |
| Co–F | 1.955 | 1 | 0.0028 | 0.0029 | 0.0033 | 0.0041 | 0.0054 | 0.0069 | 75% |
| Co–F | 1.968 | 1 | 0.0029 | 0.0031 | 0.0037 | 0.0045 | 0.0061 | 0.0078 | 69% |
| Co–F | 1.970 | 1 | 0.0029 | 0.0031 | 0.0037 | 0.0045 | 0.0061 | 0.0078 | 67% |
| Co–F | 1.987 | 1 | 0.0030 | 0.0032 | 0.0038 | 0.0048 | 0.0065 | 0.0083 | 68% |
| Co–F | 1.989 | 1 | 0.0031 | 0.0032 | 0.0039 | 0.0049 | 0.0066 | 0.0084 | 67% |
| Co–F | 1.993 | 1 | 0.0034 | 0.0037 | 0.0047 | 0.0062 | 0.0085 | 0.0110 | 63% |
| Co–F | 2.005 | 1 | 0.0031 | 0.0032 | 0.0040 | 0.0050 | 0.0068 | 0.0087 | 66% |
| Co–F | 2.007 | 1 | 0.0031 | 0.0033 | 0.0040 | 0.0051 | 0.0069 | 0.0088 | 66% |
| Co–F | 2.007 | 1 | 0.0031 | 0.0033 | 0.0040 | 0.0050 | 0.0068 | 0.0088 | 66% |
| Co–F | 2.008 | 1 | 0.0031 | 0.0033 | 0.0042 | 0.0053 | 0.0072 | 0.0093 | 67% |
| Co–F | 2.008 | 1 | 0.0031 | 0.0033 | 0.0040 | 0.0051 | 0.0069 | 0.0088 | 66% |
| Co–F | 2.009 | 1 | 0.0031 | 0.0033 | 0.0041 | 0.0051 | 0.0070 | 0.0090 | 65% |
| Co–F | 2.009 | 1 | 0.0031 | 0.0033 | 0.0041 | 0.0052 | 0.0071 | 0.0092 | 67% |
| Co–F | 2.009 | 1 | 0.0031 | 0.0033 | 0.0041 | 0.0051 | 0.0070 | 0.0090 | 65% |
| Co–F | 2.010 | 1 | 0.0031 | 0.0033 | 0.0040 | 0.0051 | 0.0070 | 0.0090 | 65% |
| Co–F | 2.011 | 1 | 0.0031 | 0.0033 | 0.0041 | 0.0051 | 0.0070 | 0.0090 | 65% |

Where a shell is narrow, a measurement sees its thermal σ² and the static variance of its lengths added together. By kind, and split at any gap of over 0.2 Å, these are:

| Pair | Contacts in the primitive cell | Mean length (Å) | Static variance (Å²) | Thermal σ² at 20 K (Å²) | At 300 K | Range of lengths (Å) | Range of σ² at 300 K |
| --- | --- | --- | --- | --- | --- | --- | --- |
| Mn–F | 30 | 1.833 | 0.0057 | 0.0022 | 0.0029 | 1.700 to 1.992 | 0.0017 to 0.0056 |
| Co–F from 1.70 Å | 1 | 1.700 | 0.0000 | 0.0016 | 0.0017 | 1.700 to 1.700 | 0.0017 to 0.0017 |
| Co–F from 1.94 Å | 17 | 1.993 | 0.0005 | 0.0031 | 0.0049 | 1.938 to 2.011 | 0.0038 to 0.0062 |

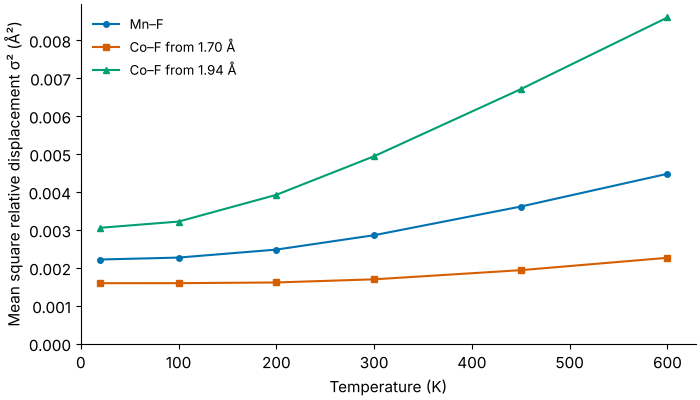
The mean σ² of each kind of near contact in F2. A stiff bond has a small value that rises slowly.

### Pair distribution

Every pair within 13.5 Å adds a Gaussian of variance σ² at its distance. With ρᵢⱼ(r) the pairs of two elements per Å and per atom, each counted from both of its atoms, ρ the atoms per Å³ and w an element's weight, G(r) = Σ wᵢ·wⱼ·ρᵢⱼ(r)/(⟨w⟩²·r) − 4πr·ρ. Here ρ = 1/11.819. For X-rays w is taken as the atomic number, and for neutrons it is the natural element's scattering length in pymatgen's table. That length is negative for Mn, whose pairs with the other elements give negative peaks. At 300 K, in 1/Å²:

| r (Å) | X-rays | neutrons |
| --- | --- | --- |
| 1.20 | −1.28 | −1.28 |
| 1.30 | −1.38 | −1.38 |
| 1.40 | −1.49 | −1.49 |
| 1.50 | −1.59 | −1.59 |
| 1.60 | −1.61 | −1.74 |
| 1.70 | 0.66 | −3.45 |
| 1.80 | 5.37 | −8.83 |
| 1.90 | 2.52 | −3.47 |
| 2.00 | 2.82 | −0.79 |
| 2.10 | −0.66 | −1.70 |
| 2.20 | −2.25 | −2.30 |
| 2.30 | −2.39 | −2.20 |
| 2.40 | −1.91 | 0.09 |
| 2.50 | −0.43 | 6.58 |
| 2.60 | 0.13 | 9.22 |
| 2.70 | −0.50 | 6.95 |
| 2.80 | −0.81 | 5.99 |
| 2.90 | −1.34 | 4.13 |
| 3.00 | −2.05 | 1.51 |
| 3.10 | −2.51 | −0.11 |
| 3.20 | −2.69 | −0.76 |
| 3.30 | −2.60 | −1.36 |
| 3.40 | −1.82 | −2.31 |
| 3.50 | 2.05 | −3.03 |
| 3.60 | 8.60 | −2.59 |
| 3.70 | 5.27 | −3.79 |
| 3.80 | 0.76 | −3.91 |
| 3.90 | −0.96 | −1.99 |
| 4.00 | −2.09 | −0.54 |
| 4.10 | −2.42 | −0.76 |
| 4.20 | −1.55 | −1.18 |
| 4.30 | 0.25 | −1.11 |
| 4.40 | 1.51 | −1.05 |
| 4.50 | 0.99 | −1.20 |
| 4.60 | −0.41 | −1.01 |
| 4.70 | −1.09 | −0.12 |
| 4.80 | −0.82 | 1.54 |
| 4.90 | 0.44 | 3.86 |
| 5.00 | 2.07 | 6.00 |
| 5.10 | 3.41 | 7.18 |
| 5.20 | 4.01 | 6.79 |
| 5.30 | 3.17 | 4.22 |
| 5.40 | 1.30 | 0.38 |
| 5.50 | −0.15 | −3.10 |
| 5.60 | −1.32 | −4.42 |
| 5.70 | −2.27 | −4.21 |
| 5.80 | −2.49 | −3.89 |
| 5.90 | −2.42 | −3.46 |
| 6.00 | −1.81 | −2.77 |
| 6.10 | −0.70 | −1.64 |
| 6.20 | −0.28 | −0.42 |
| 6.30 | −0.49 | 0.20 |
| 6.40 | −0.76 | 0.09 |
| 6.50 | −1.26 | −0.28 |
| 6.60 | −1.47 | −0.45 |
| 6.70 | −1.25 | −0.19 |
| 6.80 | −0.61 | 0.26 |
| 6.90 | 0.06 | 0.76 |
| 7.00 | 0.39 | 1.46 |
| 7.10 | 1.19 | 2.78 |
| 7.20 | 2.60 | 4.17 |
| 7.30 | 1.40 | 3.79 |
| 7.40 | −0.75 | 2.52 |
| 7.50 | −1.36 | 1.38 |
| 7.60 | −1.04 | 0.16 |
| 7.70 | −0.39 | −1.06 |
| 7.80 | 0.53 | −2.15 |
| 7.90 | 1.26 | −2.89 |
| 8.00 | 1.15 | −3.21 |

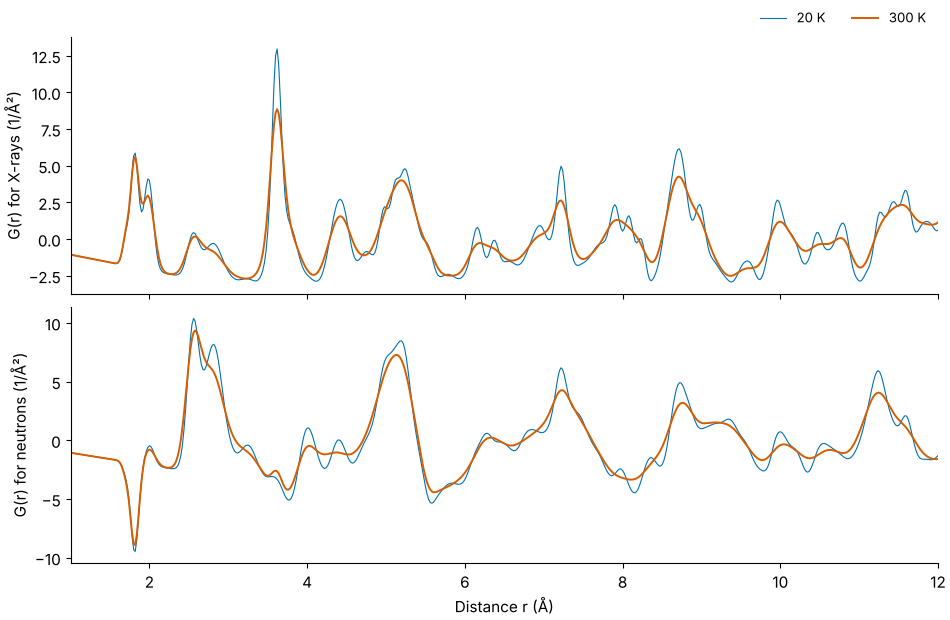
The reduced pair distribution function of F2 at 20 and 300 K, weighted for X-rays and for neutrons. The peaks' widths come from harmonic vibration alone, with no instrument's blur.

### Kinetic energies and isotopes

An atom's kinetic energy K is half of its share of every mode's energy, and its mean force constant is its mass times its mean square angular frequency. K exceeds the classical 3kT/2 by an amount that, when hot, goes as the force constant over the mass, so among one element's sites the stiffest draws the heavy isotopes most. Modes too soft to count elsewhere are given their classical energy here. For a nominal isotope one unit heavier than the element's mean mass m, whether or not it has one, ln β = (K/kT − 3/2)/(m + 1), to first order in the mass. For the first site below at 300 K that is (48.179/25.852 − 1.5)/(19.00 + 1) = 18.18×10⁻³. Between two phases at equilibrium the difference of their 1000 ln β is the vibrational part of the fractionation, per thousand. In the heaviest elements the nucleus's size matters more.

| Element | Atoms | Nearest neighbour (Å) | K at 20 K (meV) | K at 300 K | K at 600 K | Force constant (N/m) | 1000 ln β at 300 K | At 600 K |
| --- | --- | --- | --- | --- | --- | --- | --- | --- |
| F | 1 | 1.804 | 30.648 | 48.179 | 82.569 | 155 | 18.18 | 4.85 |
| F | 1 | 1.827 | 30.466 | 48.039 | 82.478 | 152 | 17.91 | 4.76 |
| F | 1 | 1.801 | 30.716 | 48.212 | 82.591 | 155 | 18.25 | 4.87 |
| F | 1 | 1.813 | 30.005 | 47.910 | 82.426 | 150 | 17.66 | 4.71 |
| F | 1 | 1.829 | 31.056 | 48.228 | 82.575 | 155 | 18.28 | 4.85 |
| F | 1 | 1.860 | 29.960 | 47.750 | 82.317 | 147 | 17.35 | 4.60 |
| F | 1 | 1.807 | 30.282 | 48.002 | 82.471 | 152 | 17.84 | 4.75 |
| F | 1 | 1.823 | 30.525 | 48.132 | 82.545 | 154 | 18.09 | 4.82 |
| F | 1 | 1.700 | 27.971 | 48.785 | 83.147 | 176 | 19.36 | 5.41 |
| F | 1 | 1.800 | 30.681 | 48.251 | 82.616 | 156 | 18.32 | 4.89 |
| F | 1 | 1.797 | 30.949 | 48.377 | 82.686 | 158 | 18.57 | 4.96 |
| F | 1 | 1.831 | 29.923 | 47.506 | 82.175 | 142 | 16.88 | 4.47 |
| F | 1 | 1.825 | 31.173 | 48.302 | 82.619 | 156 | 18.42 | 4.90 |
| F | 1 | 1.798 | 30.884 | 48.344 | 82.667 | 158 | 18.50 | 4.94 |
| F | 1 | 1.822 | 30.495 | 48.054 | 82.489 | 152 | 17.94 | 4.77 |
| F | 1 | 1.700 | 29.868 | 49.474 | 83.533 | 188 | 20.69 | 5.78 |
| F | 1 | 1.803 | 30.622 | 48.167 | 82.564 | 155 | 18.16 | 4.84 |
| F | 1 | 1.850 | 30.608 | 48.160 | 82.552 | 154 | 18.15 | 4.83 |
| F | 1 | 1.706 | 30.939 | 49.647 | 83.568 | 189 | 21.02 | 5.81 |
| F | 1 | 1.852 | 30.837 | 48.015 | 82.451 | 151 | 17.87 | 4.73 |
| F | 1 | 1.795 | 30.624 | 48.267 | 82.629 | 157 | 18.35 | 4.91 |
| F | 1 | 1.820 | 30.396 | 48.119 | 82.544 | 154 | 18.07 | 4.82 |
| F | 1 | 1.707 | 30.826 | 49.589 | 83.535 | 187 | 20.91 | 5.78 |
| F | 1 | 1.801 | 30.672 | 48.213 | 82.592 | 155 | 18.25 | 4.87 |
| F | 1 | 1.813 | 29.976 | 47.908 | 82.426 | 150 | 17.66 | 4.71 |
| F | 1 | 1.801 | 30.764 | 48.283 | 82.631 | 157 | 18.38 | 4.91 |
| Mn | 1 | 1.801 | 36.384 | 51.907 | 84.671 | 639 | 9.08 | 2.46 |
| Mn | 1 | 1.706 | 36.208 | 52.092 | 84.820 | 654 | 9.21 | 2.51 |
| Mn | 1 | 1.707 | 36.084 | 51.935 | 84.731 | 646 | 9.10 | 2.48 |
| Mn | 1 | 1.700 | 27.497 | 46.978 | 81.980 | 397 | 5.67 | 1.53 |
| Mn | 1 | 1.795 | 36.452 | 51.976 | 84.716 | 643 | 9.13 | 2.48 |
| Co | 1 | 1.955 | 20.869 | 43.146 | 79.806 | 212 | 2.82 | 0.73 |
| Co | 1 | 1.938 | 20.954 | 43.203 | 79.838 | 216 | 2.86 | 0.74 |
| Co | 1 | 1.700 | 23.948 | 45.305 | 81.067 | 338 | 4.21 | 1.13 |

## Limits

As a test, six supercells were drawn from the harmonic phonons' own distribution of displacements, with zero-point motion. This is the rms force that the harmonic constants miss in them, as a share of the whole, at the first of 100, 300 and 600 K where it passes 40%. The test's supercell is smaller than the phonons', and has harmonic constants of its own. A large share need not shift an element's mean frequency much.

| T (K) | All atoms of F2 | F | Mn | Co |
| --- | --- | --- | --- | --- |
| 600 | 34% | 35% | 30% | 45% |

The motion is harmonic, so the peaks are symmetric. These values have no error bar of their own. The potential has no spins, so magnetic order, its heat capacity and its coupling to the lattice are left out. For Co in F2 45% of the rms force isn't harmonic at 600 K, so that element's motion is rough from there. No separate long-range electric term is added to the phonons, so the splitting of longitudinal from transverse optical modes is missing at Γ and rough near it.
